# Local structure and the atoms' vibrations: VBSO3, polymorph S15

The nominal charges in VBSO3 are V +5, B +3, S -2 and O -2.

The phonons here are calculated in the learned interatomic potential that was used for the structure search.

Total scattering and X-ray absorption fine structure see distances between atoms, blurred by vibration. Neighbours tend to move together, so the blur is less than their separate motions would give. For two atoms joined by the unit vector d, the mean square relative displacement is σ² = d·U₁·d + d·U₂·d − 2⟨(d·u₁)(d·u₂)⟩, where U is an atom's own mean square displacement and the last term is summed over all the phonons with their phases.

## Polymorph S15

The phonons are the learned potential's, from a supercell of 3120 atoms and a mesh of 10×10×6 wave vectors. Distances are those of its static structure, with no thermal expansion.

### Near contacts

Each row is a set of contacts that symmetry makes equal, in the first shell of its two elements. Two elements are listed if their shortest distance is within 1.25 times the larger of their nearest-neighbour distances. A shell ends at the widest gap in their distances that begins within 1.35 times the shortest. σ² is in Å². The last column is the share of the two atoms' separate motion at 300 K that their moving together removes.

| Pair | Length (Å) | In the primitive cell | σ² at 20 K | σ² at 100 K | σ² at 200 K | σ² at 300 K | σ² at 450 K | σ² at 600 K | Correlation |
| --- | --- | --- | --- | --- | --- | --- | --- | --- | --- |
| B–O | 1.336 | 2 | 0.0020 | 0.0020 | 0.0020 | 0.0021 | 0.0022 | 0.0023 | 81% |
| B–O | 1.354 | 2 | 0.0020 | 0.0020 | 0.0021 | 0.0021 | 0.0022 | 0.0024 | 81% |
| B–O | 1.361 | 2 | 0.0021 | 0.0021 | 0.0021 | 0.0022 | 0.0023 | 0.0025 | 84% |
| B–O | 1.366 | 2 | 0.0022 | 0.0022 | 0.0022 | 0.0022 | 0.0023 | 0.0025 | 76% |
| B–O | 1.371 | 2 | 0.0022 | 0.0022 | 0.0022 | 0.0022 | 0.0023 | 0.0025 | 74% |
| B–O | 1.420 | 2 | 0.0025 | 0.0025 | 0.0025 | 0.0026 | 0.0028 | 0.0031 | 73% |
| V–O | 1.638 | 2 | 0.0016 | 0.0016 | 0.0016 | 0.0016 | 0.0018 | 0.0020 | 82% |
| S–S | 1.977 | 2 | 0.0018 | 0.0018 | 0.0019 | 0.0021 | 0.0025 | 0.0030 | 89% |
| V–S | 2.471 | 2 | 0.0029 | 0.0031 | 0.0039 | 0.0051 | 0.0072 | 0.0093 | 64% |
| V–S | 2.474 | 2 | 0.0029 | 0.0031 | 0.0040 | 0.0053 | 0.0074 | 0.0096 | 66% |

Where a shell is narrow, a measurement sees its thermal σ² and the static variance of its lengths added together. By kind, and split at any gap of over 0.2 Å, these are:

| Pair | Contacts in the primitive cell | Mean length (Å) | Static variance (Å²) | Thermal σ² at 20 K (Å²) | At 300 K | Range of lengths (Å) | Range of σ² at 300 K |
| --- | --- | --- | --- | --- | --- | --- | --- |
| B–O | 12 | 1.368 | 0.0007 | 0.0022 | 0.0022 | 1.336 to 1.420 | 0.0021 to 0.0026 |
| V–O | 2 | 1.638 | 0.0000 | 0.0016 | 0.0016 | 1.638 to 1.638 | 0.0016 to 0.0016 |
| S–S | 2 | 1.977 | 0.0000 | 0.0018 | 0.0021 | 1.977 to 1.977 | 0.0021 to 0.0021 |
| V–S | 4 | 2.473 | 0.0000 | 0.0029 | 0.0052 | 2.471 to 2.474 | 0.0051 to 0.0053 |

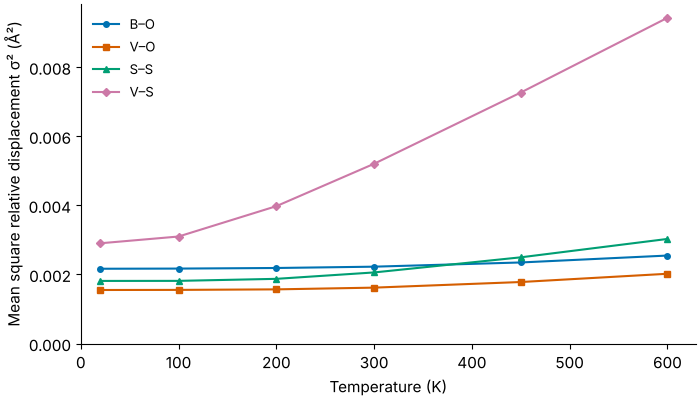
The mean σ² of each kind of near contact in S15. A stiff bond has a small value that rises slowly.

### Pair distribution

Every pair within 13.5 Å adds a Gaussian of variance σ² at its distance. With ρᵢⱼ(r) the pairs of two elements per Å and per atom, each counted from both of its atoms, ρ the atoms per Å³ and w an element's weight, G(r) = Σ wᵢ·wⱼ·ρᵢⱼ(r)/(⟨w⟩²·r) − 4πr·ρ. Here ρ = 1/12.355. For X-rays w is taken as the atomic number, and for neutrons it is the natural element's scattering length in pymatgen's table. That length is negative for V, whose pairs with the other elements give negative peaks. At 300 K, in 1/Å²:

| r (Å) | X-rays | neutrons |
| --- | --- | --- |
| 1.20 | −1.21 | −1.18 |
| 1.30 | −0.50 | 3.31 |
| 1.40 | −0.11 | 5.95 |
| 1.50 | −1.42 | −0.98 |
| 1.60 | −0.69 | −1.71 |
| 1.70 | −1.28 | −1.77 |
| 1.80 | −0.99 | −1.90 |
| 1.90 | 0.29 | −2.01 |
| 2.00 | 3.33 | −2.10 |
| 2.10 | 0.24 | −2.33 |
| 2.20 | −1.38 | −2.16 |
| 2.30 | −1.00 | 0.51 |
| 2.40 | 0.30 | 2.03 |
| 2.50 | −0.07 | −1.15 |
| 2.60 | −1.25 | 0.48 |
| 2.70 | −1.30 | 1.87 |
| 2.80 | −1.34 | 1.69 |
| 2.90 | −0.79 | 1.10 |
| 3.00 | 0.52 | 1.23 |
| 3.10 | 1.99 | 1.53 |
| 3.20 | 2.22 | 1.35 |
| 3.30 | 0.28 | 0.95 |
| 3.40 | 0.81 | 0.96 |
| 3.50 | 1.63 | 0.88 |
| 3.60 | 1.99 | −0.62 |
| 3.70 | 0.46 | −1.47 |
| 3.80 | −0.74 | −0.31 |
| 3.90 | −0.61 | 1.19 |
| 4.00 | −0.28 | 0.81 |
| 4.10 | −0.28 | −0.58 |
| 4.20 | −0.62 | −1.47 |
| 4.30 | −1.46 | −1.96 |
| 4.40 | −1.21 | −1.77 |
| 4.50 | 0.29 | −0.65 |
| 4.60 | 1.41 | 0.21 |
| 4.70 | 0.84 | 0.05 |
| 4.80 | −0.01 | 0.07 |
| 4.90 | −0.01 | 1.22 |
| 5.00 | 0.07 | 1.74 |
| 5.10 | −1.12 | 0.41 |
| 5.20 | −2.02 | −1.05 |
| 5.30 | −1.95 | −1.53 |
| 5.40 | −1.88 | −1.82 |
| 5.50 | −1.44 | −1.89 |
| 5.60 | −0.57 | −1.53 |
| 5.70 | 0.10 | −0.99 |
| 5.80 | 0.28 | −0.40 |
| 5.90 | 0.54 | 0.76 |
| 6.00 | 1.07 | 2.60 |
| 6.10 | 0.39 | 2.46 |
| 6.20 | 0.45 | 1.37 |
| 6.30 | 1.71 | 1.08 |
| 6.40 | 1.56 | 0.45 |
| 6.50 | 0.04 | −0.66 |
| 6.60 | 0.28 | −1.25 |
| 6.70 | 1.69 | −1.06 |
| 6.80 | 1.31 | −0.57 |
| 6.90 | 0.12 | −0.97 |
| 7.00 | 0.10 | −1.33 |
| 7.10 | 0.73 | −0.05 |
| 7.20 | 0.78 | 1.14 |
| 7.30 | −0.30 | 0.43 |
| 7.40 | −0.86 | −0.49 |
| 7.50 | −1.21 | −1.49 |
| 7.60 | −1.83 | −2.24 |
| 7.70 | −1.92 | −1.96 |
| 7.80 | −0.98 | −1.18 |
| 7.90 | −0.22 | −0.65 |
| 8.00 | −0.62 | −0.52 |

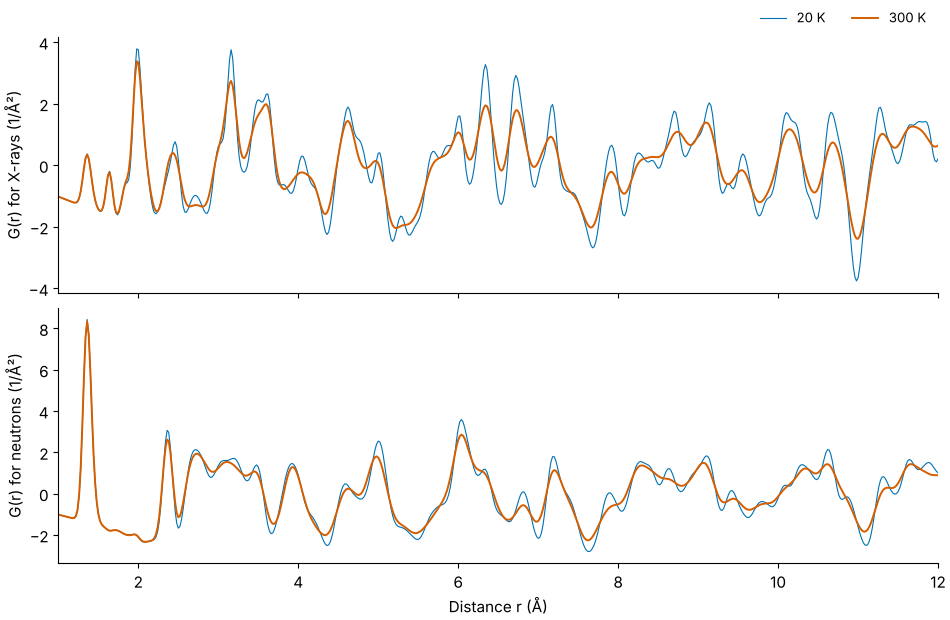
The reduced pair distribution function of S15 at 20 and 300 K, weighted for X-rays and for neutrons. The peaks' widths come from harmonic vibration alone, with no instrument's blur.

### Kinetic energies and isotopes

An atom's kinetic energy K is half of its share of every mode's energy, and its mean force constant is its mass times its mean square angular frequency. K exceeds the classical 3kT/2 by an amount that, when hot, goes as the force constant over the mass, so among one element's sites the stiffest draws the heavy isotopes most. Modes too soft to count elsewhere are given their classical energy here. For a nominal isotope one unit heavier than the element's mean mass m, whether or not it has one, ln β = (K/kT − 3/2)/(m + 1), to first order in the mass. For the first site below at 300 K that is (89.212/25.852 − 1.5)/(10.81 + 1) = 165.19×10⁻³. Between two phases at equilibrium the difference of their 1000 ln β is the vibrational part of the fractionation, per thousand. In the heaviest elements the nucleus's size matters more.

| Element | Atoms | Nearest neighbour (Å) | K at 20 K (meV) | K at 300 K | K at 600 K | Force constant (N/m) | 1000 ln β at 300 K | At 600 K |
| --- | --- | --- | --- | --- | --- | --- | --- | --- |
| B | 2 | 1.354 | 83.798 | 89.212 | 109.636 | 621 | 165.19 | 52.54 |
| B | 2 | 1.336 | 81.787 | 87.495 | 108.401 | 596 | 159.57 | 50.51 |
| O | 2 | 1.371 | 50.817 | 61.925 | 91.071 | 369 | 52.67 | 15.38 |
| O | 2 | 1.420 | 47.916 | 58.979 | 89.005 | 307 | 45.97 | 13.03 |
| O | 2 | 1.638 | 40.297 | 55.377 | 87.102 | 257 | 37.77 | 10.86 |
| O | 2 | 1.354 | 47.971 | 64.093 | 93.628 | 462 | 57.60 | 18.29 |
| O | 2 | 1.366 | 51.264 | 62.118 | 91.195 | 372 | 53.11 | 15.52 |
| O | 2 | 1.336 | 47.613 | 61.181 | 91.058 | 376 | 50.98 | 15.36 |
| S | 2 | 1.977 | 24.003 | 45.261 | 80.990 | 178 | 7.59 | 2.01 |
| S | 2 | 1.977 | 25.077 | 45.563 | 81.150 | 187 | 7.94 | 2.10 |
| V | 2 | 1.838 | 27.192 | 46.225 | 81.508 | 327 | 5.55 | 1.47 |
| V | 2 | 1.638 | 30.878 | 48.689 | 83.002 | 458 | 7.38 | 2.03 |

## Limits

The motion is harmonic, so the peaks are symmetric. These values have no error bar of their own. For these phonons DFT's structure of S15 was relaxed afresh in the learned potential, which changed it by −0.9% in volume and up to 0.70 Å in an atom's place. The phonons are those of the result, which can differ from the search's structure too. The potential has no spins, so magnetic order, its heat capacity and its coupling to the lattice are left out. No separate long-range electric term is added to the phonons, so the splitting of longitudinal from transverse optical modes is missing at Γ and rough near it. The list of V–O contacts stops at a gap after 1.638 Å. The next, at 1.838 Å, is still a close one, so the count doesn't give the coordination number. Neutrons are strongly absorbed by natural B, and that absorption is left out.
